# Bound pairs of defects: Ga3CoCl6, polymorph S1

The nominal charges in Ga3CoCl6 are Ga +1, Co +3 and Cl -1.

Defects of opposite charge attract, and two antisites that undo each other can sit side by side. So the cheapest neutral exchanges or pairs of vacancies were put in one cell and relaxed, the first on its chosen site and the second on the nearest site of its kind. A vacancy near its own interstitial wasn't tried. Such a pair may heal, but where it doesn't it can be much cheaper than the two apart. Such a cell is neutral, but its dipole still meets its images. That is taken away as for two point charges, of the size that the two have when apart, in the static permittivity, and half of it joins the error bar, taken at their nominal charges if those are larger.

The supercell of 60 atoms, the settings of VASP's r²SCAN+rVV10, the formation energy and the crystal's chemical potentials are those of the native point defects. There the perfect cell's energy was −548.6017 eV, and HSE06's band edges gave E_v = 1.727 eV and a gap of 3.36 eV.

## The Cl vacancy with the Ga vacancy

The two sites are 2.32 Å apart in the perfect crystal. VASP printed this energy after each step of the relaxation, in eV, and then these last iterations.

```
   1 F= -.52645675E+03 E0= -.52645675E+03  d E =-.152470E-06
   1 F= -.52694798E+03 E0= -.52694798E+03  d E =-.526948E+03
   2 F= -.52702284E+03 E0= -.52702284E+03  d E =-.527023E+03
   3 F= -.52705637E+03 E0= -.52705637E+03  d E =-.527056E+03
   4 F= -.52706275E+03 E0= -.52706275E+03  d E =-.527063E+03
   5 F= -.52706541E+03 E0= -.52706541E+03  d E =-.527065E+03
   1 F= -.52706634E+03 E0= -.52706634E+03  d E =-.834651E-17

       N       E                     dE             d eps       ncg     rms          rms(c)
...
DAV:   9    -0.527068565708E+03    0.12749E-02   -0.13223E-02   824   0.626E-01    0.470E-01
DAV:  10    -0.527066568308E+03    0.19974E-02   -0.54340E-03   744   0.461E-01    0.234E-01
DAV:  11    -0.527066359249E+03    0.20906E-03   -0.25253E-03   688   0.275E-01    0.153E-01
DAV:  12    -0.527066441308E+03   -0.82059E-04   -0.20334E-03   600   0.220E-01    0.132E-01
DAV:  13    -0.527066304052E+03    0.13726E-03   -0.51506E-04   376   0.248E-01    0.382E-02
DAV:  14    -0.527066339085E+03   -0.35034E-04   -0.55254E-04   464   0.144E-01
   1 F= -.52706634E+03 E0= -.52706634E+03  d E =-.834651E-17

  free  energy   TOTEN  =      -527.06633909 eV
  energy  without entropy=     -527.06633909  energy(sigma->0) =     -527.06633909
```

With the other k-point the same atoms gave this.

```
   1 F= -.52710745E+03 E0= -.52710745E+03  d E =-.164590E-13
```

Among the native defects, the two relaxed states gave these values.

| State | E_defect − E_perfect (eV) | Far atoms' constant (V) | E_corr (eV) | E_f against the pure elements, at E_F = 0 (eV) |
|---|---|---|---|---|
| Cl vacancy at +1 | 5.220 | 0.175 | 0.052 | 1.05 |
| Ga vacancy at −1 | 17.179 | 0.150 | 0.377 | 4.80 |

The pair's cell lies −527.0663 − (−548.6017) = 21.535 eV from the perfect one, and its largest force ended at 0.027 eV/Å. The relaxation and the second sampling of k took 10 min of wall time on 16 CPU cores. Far apart the two are cheapest at charges +1 and −1, where they cost (5.220) + (0.052) + (17.179) + (0.377) = 22.827 eV, counting each one's difference and its correction. Two such point charges attract by 0.727 eV among their images and by 0.714 eV alone, so +0.014 eV is added to the pair's cell. Their binding energy is 22.827 − (21.549) = 1.28 ± 0.07 eV, where a positive value means that they attract. The error bar covers the k-points, the corrections and the three relaxations, and leaves out strain between images and the functional. With the removed atoms returned to their reservoirs, the pair costs 2.77 eV when Co-rich and 2.88 eV when Co-poor.

At the undoped crystal's Fermi level at 600 K a lone defect can take another charge. In their lowest charges there, the two cost 3.95 eV when Co-rich and 4.06 eV when Co-poor, so against those the neutral pair is bound by 1.18 and 1.18 eV. A charged pair wasn't tried, and could bind more.

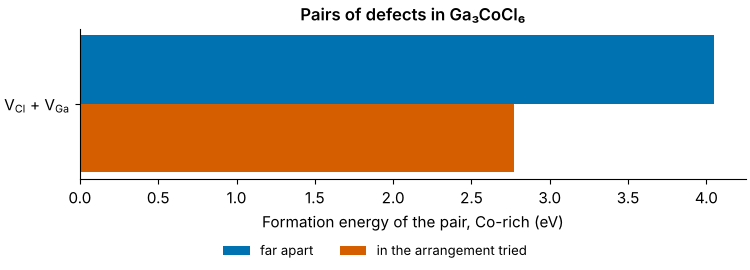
Each neutral pair's formation energy with its two defects far apart, and with the second on the nearest site of its kind to the first one's chosen site, which needn't be the closest pair in the crystal. The difference is their binding energy. A subscript is the site. The condition matters only to a pair of vacancies.

One arrangement of each pair was tried: the first defect on its chosen site, and the second on the nearest to that, which needn't be its own best. Another may bind more strongly.
